# The statistical mechanics of SrEuCdSe3O9

The nominal charges in SrEuCdSe3O9 are Sr +2, Eu +2, Cd +2, Se +4 and O -2. This works out the orderings within each of its polymorphs, which polymorph is lowest at each temperature, and whether it would split into other compounds. These energies come from a learned interatomic potential, not from DFT, and are for static structures at zero pressure. Heights are in meV per atom above the lowest state that the search found. A structure is given by its space group, its conventional cell in Å and degrees, and one atom of each site, with its Wyckoff position and fractional coordinates. Wave vectors and meshes refer to the primitive cell that was calculated, which isn't always the one printed. An atom's neighbours are those within 1.2 times the distance of its nearest, with each distance scaled by the two atoms' covalent radii, and any within the sum of those radii.

## Exchanges

The energy in eV to exchange two atoms and relax, from the cheapest to the dearest exchange tried:
In S1, in a cell of 60 atoms: Se with Sr, 3.82 to 6.48; Se with Cd, 2.32 to 4.63; Se with Eu, 2.87 to 5.37; Sr with Cd, 0.11 to 0.30; Sr with Eu, 0.00 to 0.03; Cd with Eu, 0.08 to 0.30.
In S35, in a cell of 60 atoms: Se with Sr, 3.43 to 6.41; Se with Cd, 1.90 to 4.83; Se with Eu, 1.93 to 4.95; Sr with Cd, 0.19 to 0.49; Sr with Eu, 0.02 to 0.04; Cd with Eu, 0.34 to 0.62.
In S597, in a cell of 60 atoms: Se with Sr, 3.40 to 9.33; Se with Cd, 2.76 to 5.64; Se with Eu, 2.11 to 4.24; Sr with Cd, 0.16 to 0.99; Sr with Eu, 0.01 to 0.04; Cd with Eu, 0.29 to 0.95.
In S2105, in a cell of 60 atoms: Se with Sr, 1.58 to 5.61; Se with Cd, 1.90 to 5.08; Se with Eu, 0.53 to 3.70; Sr with Cd, 0.45 to 0.75; Sr with Eu, 0.01 to 0.04; Cd with Eu, 0.31 to 0.66.

## Framework F1

Framework F1 was taken from state S1. In its cell of 60 atoms, Sr, Cd and Eu share sites, which gives 34650 arrangements. With the shared sites taken as alike it has space group P21/c, and 6 symmetry operations map the cell on itself. 2658 distinct ones were relaxed. A lattice cluster expansion proposed most of them, by importance sampling, but every energy is the potential's own.

At 900 K, kT = 0.07756 eV. For F1, the 10 largest terms g exp(−ΔE/kT), with ΔE in eV for the cell of 60 atoms above its lowest ordering, and g the number of arrangements that an ordering stands for:
48.38 × exp(−0.1609/0.07756) = 6.08
6 × exp(−0.0000/0.07756) = 6
6 × exp(−0.0044/0.07756) = 5.671
49.3 × exp(−0.1681/0.07756) = 5.641
6 × exp(−0.0078/0.07756) = 5.426
6 × exp(−0.0088/0.07756) = 5.355
48.89 × exp(−0.1728/0.07756) = 5.267
6 × exp(−0.0103/0.07756) = 5.252
6 × exp(−0.0112/0.07756) = 5.196
43.46 × exp(−0.1662/0.07756) = 5.099
The other 2648 orderings add 1945.
Z = 2000, so F = −kT ln Z = -0.5895 eV for the cell, or -9.82 meV/atom. The mean ΔE is 0.1841 eV, so S = ln Z + ⟨ΔE⟩/kT = 7.601 + 2.373 = 9.974 k for the cell, against ln 34650 = 10.453 k for a random arrangement.

The lowest ordering of F1:
P1; a 9.483, b 9.648, c 10.817, α 83.3, β 81.2, γ 65.9
Sr 0.475 0.627 0.747
Sr 0.570 0.715 0.340
Sr 0.768 0.610 0.982
Sr 0.853 0.706 0.569
Eu 0.195 0.041 0.916
Eu 0.817 0.962 0.094
Eu 0.900 0.059 0.682
Eu 0.099 0.953 0.323
Cd 0.238 0.392 0.996
Cd 0.431 0.277 0.668
Cd 0.516 0.362 0.244
Cd 0.153 0.307 0.421
Se 0.568 0.932 0.830
Se 0.024 0.377 0.767
Se 0.646 0.291 0.897
Se 0.100 0.736 0.833
Se 0.921 0.271 0.164
Se 0.353 0.683 0.108
Se 0.990 0.615 0.225
Se 0.433 0.076 0.169
Se 0.237 0.593 0.495
Se 0.678 0.054 0.438
Se 0.315 0.985 0.555
Se 0.748 0.397 0.500
O 0.630 0.046 0.725
O 0.633 0.243 0.052
O 0.459 0.367 0.858
O 0.037 0.426 0.613
O 0.338 0.150 0.559
O 0.039 0.623 0.938
O 0.330 0.518 0.106
O 0.354 0.230 0.256
O 0.332 0.139 0.043
O 0.211 0.302 0.807
O 0.317 0.438 0.409
O 0.336 0.530 0.622
O 0.997 0.368 0.051
O 0.962 0.553 0.376
O 0.806 0.694 0.183
O 0.373 0.750 0.958
O 0.677 0.452 0.883
O 0.363 0.951 0.246
O 0.656 0.891 0.428
O 0.669 0.577 0.552
O 0.649 0.430 0.376
O 0.538 0.605 0.148
O 0.655 0.759 0.767
O 0.674 0.897 0.950
O 0.307 0.718 0.419
O 0.295 0.917 0.705
O 0.130 0.064 0.515
O 0.708 0.115 0.287
O 0.013 0.777 0.236
O 0.671 0.301 0.612
O 0.994 0.216 0.780
O 0.013 0.909 0.896
O 0.993 0.772 0.714
O 0.863 0.975 0.481
O 0.000 0.091 0.111
O 0.022 0.238 0.287
Sr has 7 O at 2.44–2.71 Å; Eu has 7 O at 2.44–2.71 Å; Cd has 6 or 7 O at 2.25–2.53 Å; Se has 3 O at 1.67–1.72 Å.
Volume 14.86 Å³/atom. Energy 0.0 meV/atom.

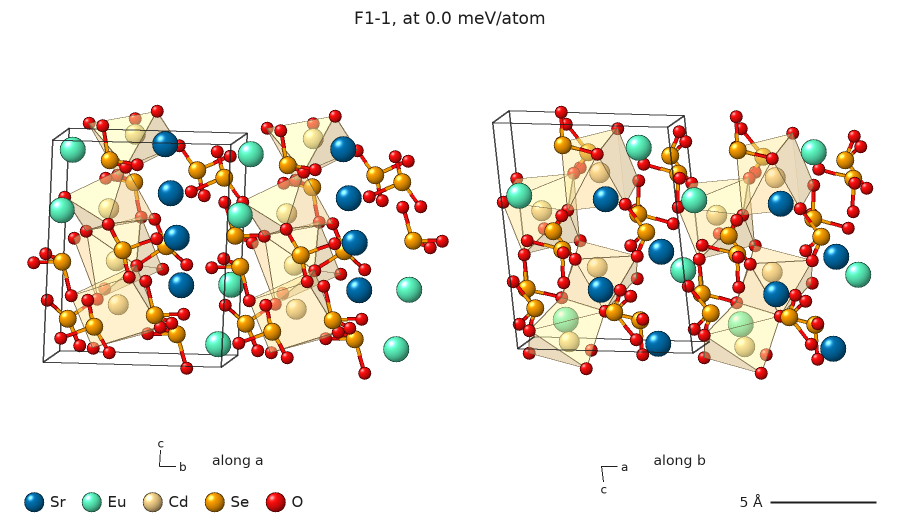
F1-1, at 0.0 meV/atom, seen along a (left) and along b (right), with its conventional cell outlined. Polyhedra are drawn round Cd, and the bonds of Sr and Eu are left out.

The special quasirandom structure of F1, relaxed:
P1; a 9.496, b 9.682, c 10.798, α 83.2, β 81.4, γ 65.6
Sr 0.860 0.698 0.566
Sr 0.429 0.281 0.654
Sr 0.900 0.058 0.677
Sr 0.100 0.949 0.316
Eu 0.477 0.636 0.750
Eu 0.241 0.387 0.018
Eu 0.186 0.039 0.913
Eu 0.809 0.959 0.091
Cd 0.572 0.713 0.336
Cd 0.769 0.608 0.002
Cd 0.517 0.362 0.251
Cd 0.159 0.297 0.419
Se 0.575 0.922 0.833
Se 0.020 0.378 0.768
Se 0.651 0.307 0.902
Se 0.086 0.736 0.837
Se 0.906 0.271 0.166
Se 0.361 0.705 0.112
Se 0.991 0.613 0.224
Se 0.435 0.065 0.177
Se 0.248 0.597 0.486
Se 0.678 0.038 0.438
Se 0.311 0.965 0.552
Se 0.754 0.407 0.486
O 0.640 0.045 0.748
O 0.624 0.247 0.054
O 0.469 0.381 0.856
O 0.052 0.421 0.612
O 0.339 0.127 0.545
O 0.015 0.632 0.943
O 0.346 0.535 0.126
O 0.344 0.239 0.240
O 0.333 0.102 0.053
O 0.203 0.299 0.815
O 0.336 0.419 0.429
O 0.334 0.563 0.617
O 0.972 0.376 0.055
O 0.986 0.545 0.374
O 0.801 0.686 0.193
O 0.363 0.756 0.957
O 0.677 0.470 0.901
O 0.372 0.950 0.276
O 0.660 0.875 0.422
O 0.668 0.584 0.542
O 0.651 0.449 0.360
O 0.549 0.645 0.142
O 0.656 0.764 0.752
O 0.679 0.863 0.958
O 0.324 0.705 0.390
O 0.285 0.916 0.707
O 0.126 0.046 0.512
O 0.698 0.112 0.290
O 0.011 0.778 0.229
O 0.684 0.302 0.591
O 0.986 0.221 0.775
O 0.001 0.914 0.894
O 0.991 0.770 0.711
O 0.863 0.963 0.477
O 0.989 0.094 0.107
O 0.017 0.235 0.283
Sr has 7 O at 2.45–2.71 Å; Eu has 7 O at 2.45–2.77 Å; Cd has 6 or 7 O at 2.27–2.64 Å; Se has 3 O at 1.67–1.72 Å.
Volume 14.86 Å³/atom. Energy +2.4 meV/atom.

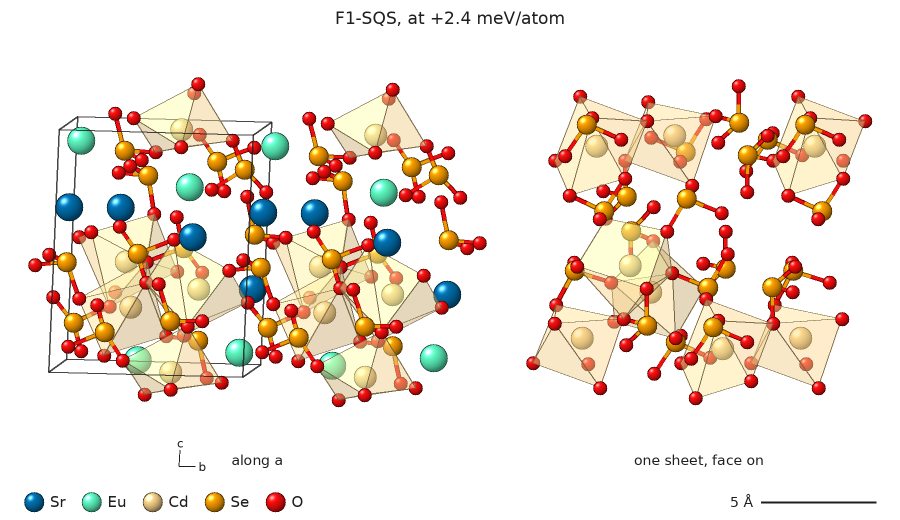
F1-SQS, at +2.4 meV/atom, seen along a (left) and as one sheet, face on (right), with its conventional cell outlined. Polyhedra are drawn round Cd, and the bonds of Sr and Eu are left out.

## Framework F2

Framework F2 was taken from state S35. In its cell of 60 atoms, Sr, Cd and Eu share sites, which gives 34650 arrangements. With the shared sites taken as alike it has space group P-1, and 2 symmetry operations map the cell on itself. 1616 distinct ones were relaxed. A lattice cluster expansion proposed most of them, by importance sampling, but every energy is the potential's own.

At 900 K, kT = 0.07756 eV. For F2, the 10 largest terms g exp(−ΔE/kT), with ΔE in eV for the cell of 60 atoms above its lowest ordering, and g the number of arrangements that an ordering stands for:
26.07 × exp(−0.1775/0.07756) = 2.644
24.32 × exp(−0.1861/0.07756) = 2.209
28.39 × exp(−0.1983/0.07756) = 2.201
2 × exp(−0.0000/0.07756) = 2
29.72 × exp(−0.2103/0.07756) = 1.975
59.03 × exp(−0.2637/0.07756) = 1.97
105.6 × exp(−0.3116/0.07756) = 1.899
19.21 × exp(−0.1816/0.07756) = 1.849
58.58 × exp(−0.2729/0.07756) = 1.735
114.6 × exp(−0.3286/0.07756) = 1.655
The other 1606 orderings add 145.
Z = 165.1, so F = −kT ln Z = -0.3961 eV for the cell, or -6.60 meV/atom. The mean ΔE is 0.2902 eV, so S = ln Z + ⟨ΔE⟩/kT = 5.107 + 3.741 = 8.848 k for the cell, against ln 34650 = 10.453 k for a random arrangement.

The lowest ordering of F2:
P1; a 6.651, b 10.387, c 13.911, α 89.4, β 77.5, γ 73.3
Sr 0.884 0.549 0.864
Sr 0.364 0.152 0.799
Sr 0.207 0.809 0.975
Sr 0.766 0.198 0.019
Eu 0.467 0.508 0.362
Eu 0.622 0.853 0.187
Eu 0.946 0.113 0.299
Eu 0.063 0.464 0.144
Cd 0.766 0.831 0.462
Cd 0.064 0.829 0.700
Cd 0.340 0.197 0.517
Cd 0.489 0.463 0.646
Se 0.524 0.780 0.724
Se 0.708 0.909 0.924
Se 0.818 0.097 0.578
Se 0.885 0.261 0.744
Se 0.401 0.452 0.900
Se 0.012 0.564 0.585
Se 0.121 0.753 0.239
Se 0.306 0.880 0.438
Se 0.269 0.102 0.064
Se 0.427 0.209 0.263
Se 0.943 0.401 0.419
Se 0.560 0.559 0.098
O 0.935 0.794 0.859
O 0.027 0.619 0.696
O 0.322 0.410 0.799
O 0.691 0.443 0.489
O 0.521 0.698 0.829
O 0.031 0.700 0.518
O 0.137 0.218 0.674
O 0.415 0.966 0.508
O 0.415 0.695 0.655
O 0.305 0.917 0.759
O 0.797 0.962 0.646
O 0.705 0.052 0.867
O 0.266 0.457 0.544
O 0.941 0.284 0.855
O 0.804 0.041 0.468
O 0.564 0.204 0.618
O 0.051 0.239 0.444
O 0.779 0.422 0.718
O 0.526 0.744 0.403
O 0.643 0.596 0.199
O 0.888 0.379 0.308
O 0.172 0.564 0.963
O 0.122 0.611 0.296
O 0.570 0.696 0.033
O 0.656 0.099 0.199
O 0.796 0.937 0.025
O 0.034 0.725 0.138
O 0.894 0.868 0.303
O 0.258 0.966 0.131
O 0.309 0.963 0.334
O 0.782 0.443 0.036
O 0.510 0.248 0.365
O 0.188 0.065 0.963
O 0.046 0.219 0.126
O 0.404 0.315 0.966
O 0.423 0.349 0.200
Sr has 8 or 9 O at 2.51–3.09 Å (uncounted ones from 3.19); Eu has 8 or 9 O at 2.52–3.05 Å; Cd has 5 or 6 O at 2.18–2.62 Å; Se has 3 O at 1.68–1.71 Å.
Volume 14.95 Å³/atom. Energy +0.8 meV/atom.

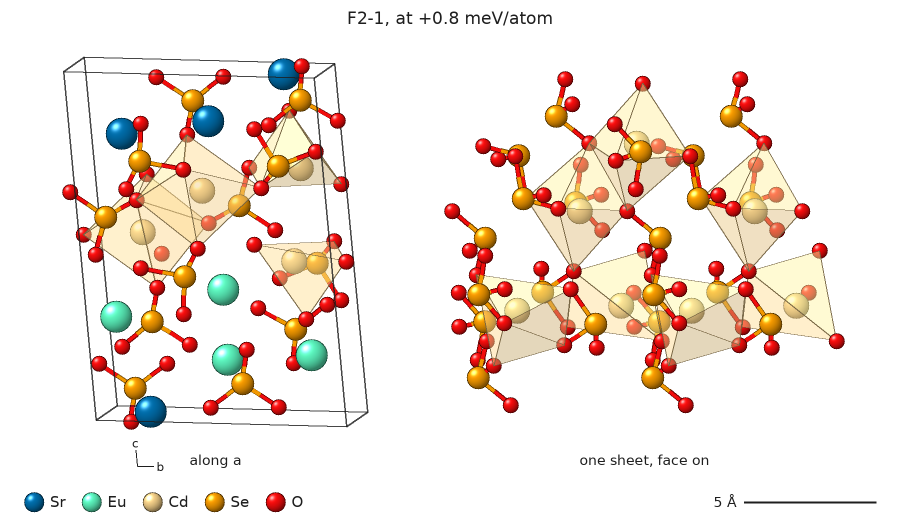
F2-1, at +0.8 meV/atom, seen along a (left) and as one sheet, face on (right), with its conventional cell outlined. Polyhedra are drawn round Cd, and the bonds of Sr and Eu are left out.

The special quasirandom structure of F2, relaxed:
P1; a 6.500, b 10.237, c 13.865, α 83.5, β 78.8, γ 74.6
Sr 0.191 0.475 0.864
Sr 0.209 0.138 0.693
Sr 0.814 0.528 0.643
Sr 0.206 0.466 0.356
Eu 0.803 0.870 0.805
Eu 0.797 0.208 0.977
Eu 0.212 0.803 0.518
Eu 0.200 0.129 0.194
Cd 0.189 0.805 0.020
Cd 0.805 0.205 0.476
Cd 0.797 0.863 0.312
Cd 0.815 0.523 0.143
Se 0.663 0.233 0.733
Se 0.338 0.111 0.929
Se 0.667 0.899 0.570
Se 0.351 0.780 0.753
Se 0.638 0.572 0.915
Se 0.367 0.432 0.596
Se 0.662 0.215 0.249
Se 0.339 0.111 0.421
Se 0.661 0.908 0.072
Se 0.351 0.759 0.257
Se 0.669 0.566 0.391
Se 0.337 0.454 0.089
O 0.165 0.231 0.868
O 0.175 0.406 0.694
O 0.813 0.614 0.817
O 0.823 0.466 0.470
O 0.620 0.379 0.788
O 0.425 0.283 0.543
O 0.163 0.898 0.700
O 0.201 0.052 0.524
O 0.846 0.259 0.631
O 0.825 0.122 0.803
O 0.611 0.010 0.658
O 0.390 0.979 0.859
O 0.211 0.542 0.523
O 0.191 0.723 0.852
O 0.824 0.969 0.476
O 0.855 0.771 0.618
O 0.629 0.724 0.430
O 0.408 0.657 0.673
O 0.129 0.225 0.377
O 0.200 0.382 0.187
O 0.857 0.572 0.290
O 0.816 0.465 0.982
O 0.634 0.315 0.343
O 0.382 0.340 0.003
O 0.225 0.859 0.170
O 0.161 0.069 0.027
O 0.812 0.290 0.154
O 0.851 0.075 0.279
O 0.601 0.067 0.111
O 0.393 0.985 0.343
O 0.128 0.579 0.052
O 0.136 0.741 0.346
O 0.871 0.917 0.977
O 0.793 0.808 0.157
O 0.558 0.714 0.978
O 0.435 0.600 0.214
Sr has 8 or 9 O at 2.53–2.91 Å; Eu has 8 O at 2.51–2.88 Å; Cd has 6 O at 2.24–2.69 Å; Se has 3 O at 1.68–1.72 Å.
Volume 14.51 Å³/atom. Energy +11.1 meV/atom.

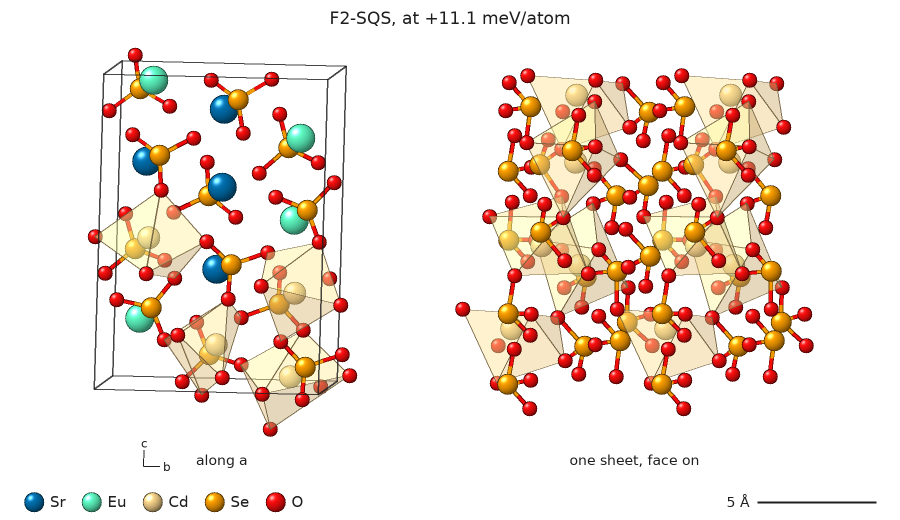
F2-SQS, at +11.1 meV/atom, seen along a (left) and as one sheet, face on (right), with its conventional cell outlined. Polyhedra are drawn round Cd, and the bonds of Sr and Eu are left out.

## Framework F3

Framework F3 was taken from state S597. In its cell of 60 atoms, Sr, Cd and Eu share sites, which gives 34650 arrangements. With the shared sites taken as alike it has space group P1, and 1 symmetry operations map the cell on itself. 1201 distinct ones were relaxed. A lattice cluster expansion proposed most of them, by importance sampling, but every energy is the potential's own.

At 300 K, kT = 0.02585 eV. For F3, the 10 largest terms g exp(−ΔE/kT), with ΔE in eV for the cell of 60 atoms above its lowest ordering, and g the number of arrangements that an ordering stands for:
1 × exp(−0.0000/0.02585) = 1
1 × exp(−0.0194/0.02585) = 0.4714
1 × exp(−0.0203/0.02585) = 0.4553
1 × exp(−0.0231/0.02585) = 0.4092
1 × exp(−0.0272/0.02585) = 0.3486
1 × exp(−0.0295/0.02585) = 0.32
1 × exp(−0.0323/0.02585) = 0.2869
1 × exp(−0.0400/0.02585) = 0.2127
1 × exp(−0.0415/0.02585) = 0.2007
1 × exp(−0.0451/0.02585) = 0.175
The other 1191 orderings add 3.687.
Z = 7.567, so F = −kT ln Z = -0.0523 eV for the cell, or -0.87 meV/atom. The mean ΔE is 0.0469 eV, so S = ln Z + ⟨ΔE⟩/kT = 2.024 + 1.813 = 3.837 k for the cell, against ln 34650 = 10.453 k for a random arrangement.

At 900 K, kT = 0.07756 eV. For F3, the 10 largest terms g exp(−ΔE/kT), with ΔE in eV for the cell of 60 atoms above its lowest ordering, and g the number of arrangements that an ordering stands for:
39.38 × exp(−0.1431/0.07756) = 6.223
37.13 × exp(−0.2471/0.07756) = 1.534
20.59 × exp(−0.2345/0.07756) = 1.001
1 × exp(−0.0000/0.07756) = 1
1 × exp(−0.0194/0.07756) = 0.7783
1 × exp(−0.0203/0.07756) = 0.7693
1 × exp(−0.0231/0.07756) = 0.7424
1 × exp(−0.0272/0.07756) = 0.7038
3.322 × exp(−0.1217/0.07756) = 0.6919
1 × exp(−0.0295/0.07756) = 0.684
The other 1191 orderings add 52.59.
Z = 66.72, so F = −kT ln Z = -0.3258 eV for the cell, or -5.43 meV/atom. The mean ΔE is 0.1748 eV, so S = ln Z + ⟨ΔE⟩/kT = 4.201 + 2.253 = 6.454 k for the cell, against ln 34650 = 10.453 k for a random arrangement.

For F3 against temperature: the mean energy and the free energy of the arrangements (meV/atom above the lowest state, without vibrations), their entropy and heat capacity (k per atom), the lowest ordering's share, and the Warren–Cowley parameters of nearest shared sites (Sr-Cd, Sr-Eu, Cd-Eu), which are negative where unlike neighbours are commoner than by chance. Where the atoms' sizes differ much, that shell can miss the longer bonds, and since the parameters are normalised by the overall composition they can then pass their usual bounds. An ordering's symmetry copies count as arrangements here. A random arrangement's entropy is 0.174 k per atom.
100 K: E +3.8, F +3.6, S 0.021, C 0.040, lowest 70%, α 0.21 0.19 0.33
200 K: E +4.1, F +3.3, S 0.050, C 0.037, lowest 27%, α 0.21 0.00 0.33; 1.1% rests on samples worth 5 independent ones
300 K: E +4.4, F +2.8, S 0.064, C 0.032, lowest 13%, α 0.24 -0.11 0.30; 5.0% rests on samples worth 5 independent ones
450 K: E +4.9, F +1.9, S 0.078, C 0.037, lowest 6.2%, α 0.26 -0.18 0.26; 15% rests on samples worth 6 independent ones
600 K: E +5.4, F +0.8, S 0.089, C 0.042, lowest 3.6%, α 0.25 -0.20 0.23; 27% rests on samples worth 9 independent ones
750 K: E +6.0, F -0.4, S 0.099, C 0.045, lowest 2.2%, α 0.23 -0.20 0.20; 38% rests on samples worth 14 independent ones
900 K: E +6.6, F -1.8, S 0.108, C 0.047, lowest 1.5%, α 0.20 -0.20 0.18; 48% rests on samples worth 21 independent ones
1050 K: E +7.2, F -3.2, S 0.115, C 0.049, lowest 1.1%, α 0.17 -0.20 0.16; 56% rests on samples worth 32 independent ones
1200 K: E +7.8, F -4.7, S 0.122, C 0.050, lowest 0.8%, α 0.14 -0.19 0.13; 62% rests on samples worth 46 independent ones
1500 K: E +9.1, F -8.0, S 0.133, C 0.050, lowest 0.4%, α 0.09 -0.17 0.10; 72% rests on samples worth 82 independent ones
1800 K: E +10.4, F -11.6, S 0.142, C 0.046, lowest 0.3%, α 0.04 -0.15 0.07; 78% rests on samples worth 126 independent ones

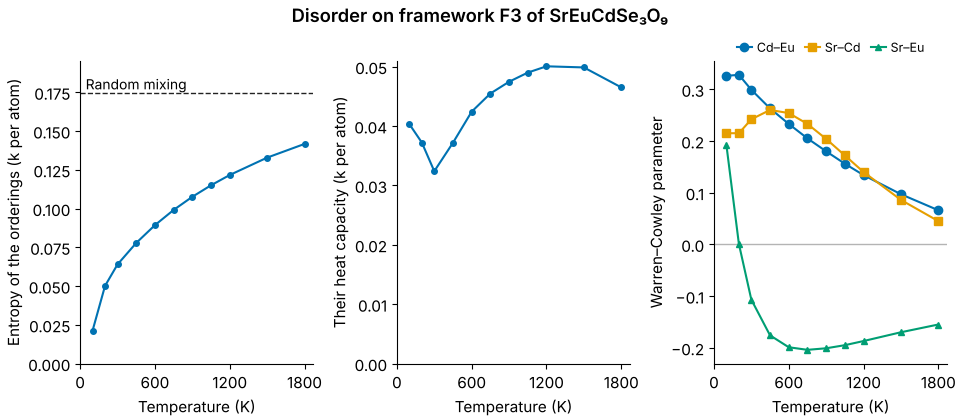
The orderings of framework F3 in equilibrium, without vibrations. Their entropy is 0.064 k per atom at 300 K and 0.108 at 900 K, against 0.174 for random mixing. A negative Warren–Cowley parameter means that unlike neighbours are commoner than by chance.

The lowest ordering of F3:
P1; a 6.591, b 7.018, c 19.494, α 91.8, β 92.0, γ 101.4
Sr 0.495 0.814 0.826
Sr 0.333 0.176 0.659
Sr 0.820 0.963 0.516
Sr 0.954 0.596 0.689
Eu 0.674 0.326 0.348
Eu 0.052 0.885 0.310
Eu 0.515 0.699 0.179
Eu 0.192 0.534 0.487
Cd 0.658 0.504 0.987
Cd 0.130 0.285 0.856
Cd 0.880 0.324 0.165
Cd 0.361 0.993 0.015
Se 0.689 0.435 0.535
Se 0.814 0.033 0.968
Se 0.002 0.704 0.876
Se 0.600 0.341 0.817
Se 0.834 0.059 0.704
Se 0.458 0.702 0.642
Se 0.187 0.405 0.036
Se 0.321 0.061 0.469
Se 0.550 0.795 0.362
Se 0.177 0.417 0.299
Se 0.421 0.150 0.186
Se 0.962 0.818 0.105
O 0.207 0.179 0.528
O 0.263 0.508 0.622
O 0.020 0.245 0.737
O 0.960 0.978 0.639
O 0.696 0.299 0.604
O 0.451 0.834 0.571
O 0.498 0.480 0.874
O 0.623 0.827 0.966
O 0.880 0.629 0.555
O 0.240 0.251 0.972
O 0.949 0.512 0.927
O 0.828 0.076 0.883
O 0.345 0.825 0.700
O 0.394 0.151 0.806
O 0.214 0.848 0.914
O 0.115 0.595 0.812
O 0.829 0.873 0.757
O 0.582 0.460 0.744
O 0.663 0.187 0.995
O 0.431 0.482 0.070
O 0.584 0.359 0.218
O 0.591 0.067 0.136
O 0.163 0.561 0.231
O 0.088 0.236 0.092
O 0.057 0.529 0.359
O 0.129 0.868 0.447
O 0.220 0.816 0.100
O 0.807 0.317 0.476
O 0.558 0.653 0.430
O 0.314 0.200 0.400
O 0.844 0.578 0.096
O 0.985 0.226 0.273
O 0.740 0.989 0.383
O 0.924 0.859 0.187
O 0.418 0.007 0.255
O 0.668 0.680 0.302
Sr has 8 or 9 O at 2.53–2.94 Å; Eu has 8 or 9 O at 2.50–3.10 Å (uncounted ones from 3.00); Cd has 5 to 7 O at 2.17–2.57 Å; Se has 3 O at 1.66–1.72 Å.
Volume 14.71 Å³/atom. Energy +3.7 meV/atom.

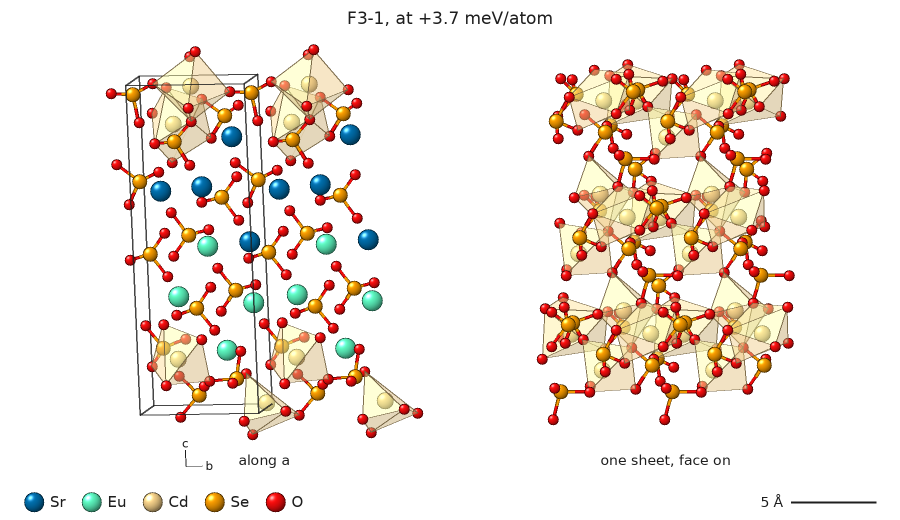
F3-1, at +3.7 meV/atom, seen along a (left) and as one sheet, face on (right), with its conventional cell outlined. Polyhedra are drawn round Cd, and the bonds of Sr and Eu are left out.

The special quasirandom structure of F3, relaxed:
P1; a 6.604, b 6.972, c 19.393, α 92.8, β 92.1, γ 100.5
Sr 0.421 0.625 0.182
Sr 0.676 0.493 0.981
Sr 0.333 0.949 0.020
Sr 0.834 0.960 0.507
Eu 0.515 0.820 0.816
Eu 0.837 0.238 0.166
Eu 0.372 0.187 0.647
Eu 0.995 0.609 0.679
Cd 0.673 0.285 0.351
Cd 0.989 0.817 0.311
Cd 0.183 0.268 0.849
Cd 0.201 0.498 0.481
Se 0.726 0.438 0.526
Se 0.833 0.050 0.973
Se 0.025 0.751 0.869
Se 0.652 0.360 0.800
Se 0.877 0.076 0.697
Se 0.492 0.724 0.632
Se 0.189 0.424 0.029
Se 0.324 0.071 0.456
Se 0.519 0.745 0.367
Se 0.142 0.392 0.308
Se 0.339 0.083 0.203
Se 0.877 0.780 0.122
O 0.217 0.188 0.521
O 0.306 0.534 0.601
O 0.071 0.261 0.729
O 0.995 0.972 0.633
O 0.756 0.321 0.599
O 0.494 0.903 0.577
O 0.532 0.478 0.861
O 0.638 0.864 0.947
O 0.935 0.625 0.536
O 0.295 0.286 0.969
O 0.034 0.675 0.950
O 0.850 0.198 0.906
O 0.363 0.813 0.697
O 0.463 0.164 0.783
O 0.217 0.950 0.877
O 0.140 0.594 0.821
O 0.866 0.906 0.756
O 0.626 0.492 0.731
O 0.711 0.172 0.031
O 0.394 0.607 0.044
O 0.519 0.278 0.236
O 0.489 0.993 0.145
O 0.083 0.521 0.240
O 0.199 0.294 0.100
O 0.060 0.525 0.373
O 0.110 0.925 0.420
O 0.123 0.762 0.116
O 0.812 0.294 0.466
O 0.519 0.671 0.449
O 0.370 0.259 0.403
O 0.751 0.545 0.119
O 0.945 0.197 0.296
O 0.695 0.954 0.376
O 0.846 0.862 0.203
O 0.323 0.917 0.264
O 0.667 0.607 0.322
Sr has 8 or 9 O at 2.49–2.99 Å (uncounted ones from 3.08); Eu has 8 or 9 O at 2.48–2.97 Å; Cd has 6 or 7 O at 2.26–2.70 Å (uncounted ones from 2.75); Se has 3 O at 1.66–1.71 Å.
Volume 14.60 Å³/atom. Energy +22.5 meV/atom.

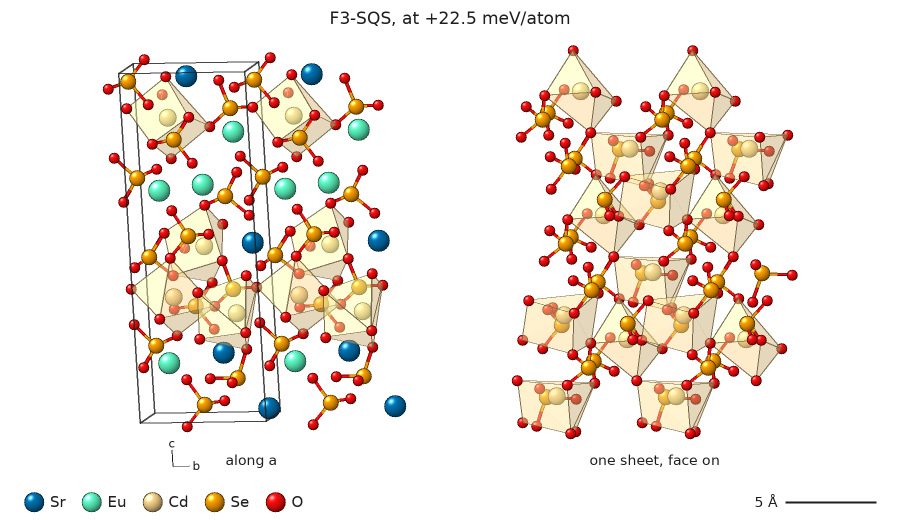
F3-SQS, at +22.5 meV/atom, seen along a (left) and as one sheet, face on (right), with its conventional cell outlined. Polyhedra are drawn round Cd, and the bonds of Sr and Eu are left out.

## Framework F4

Framework F4 was taken from state S2105. In its cell of 60 atoms, Sr, Cd and Eu share sites, which gives 34650 arrangements. With the shared sites taken as alike it has space group P1, and 2 symmetry operations map the cell on itself. 1101 distinct ones were relaxed. A lattice cluster expansion proposed most of them, by importance sampling, but every energy is the potential's own. In 9 the atoms left the framework as they relaxed.

At 300 K, kT = 0.02585 eV. For F4, the 10 largest terms g exp(−ΔE/kT), with ΔE in eV for the cell of 60 atoms above its lowest ordering, and g the number of arrangements that an ordering stands for:
3.563 × exp(−0.0283/0.02585) = 1.191
3.505 × exp(−0.0324/0.02585) = 1.001
1 × exp(−0.0000/0.02585) = 1
2 × exp(−0.0228/0.02585) = 0.828
2 × exp(−0.0244/0.02585) = 0.7795
2 × exp(−0.0292/0.02585) = 0.6459
2 × exp(−0.0295/0.02585) = 0.6399
3.219 × exp(−0.0421/0.02585) = 0.6327
3.532 × exp(−0.0459/0.02585) = 0.5983
1 × exp(−0.0152/0.02585) = 0.5546
The other 1091 orderings add 12.74.
Z = 20.61, so F = −kT ln Z = -0.0782 eV for the cell, or -1.30 meV/atom. The mean ΔE is 0.0405 eV, so S = ln Z + ⟨ΔE⟩/kT = 3.026 + 1.568 = 4.594 k for the cell, against ln 34650 = 10.453 k for a random arrangement.

At 900 K, kT = 0.07756 eV. For F4, the 10 largest terms g exp(−ΔE/kT), with ΔE in eV for the cell of 60 atoms above its lowest ordering, and g the number of arrangements that an ordering stands for:
3.563 × exp(−0.0283/0.07756) = 2.473
3.505 × exp(−0.0324/0.07756) = 2.308
4.092 × exp(−0.0531/0.07756) = 2.063
3.532 × exp(−0.0459/0.07756) = 1.954
3.219 × exp(−0.0421/0.07756) = 1.872
3.492 × exp(−0.0510/0.07756) = 1.809
38.73 × exp(−0.2435/0.07756) = 1.677
3.152 × exp(−0.0543/0.07756) = 1.565
139.4 × exp(−0.3496/0.07756) = 1.537
2 × exp(−0.0228/0.07756) = 1.491
The other 1091 orderings add 64.41.
Z = 83.16, so F = −kT ln Z = -0.3429 eV for the cell, or -5.71 meV/atom. The mean ΔE is 0.1223 eV, so S = ln Z + ⟨ΔE⟩/kT = 4.421 + 1.577 = 5.998 k for the cell, against ln 34650 = 10.453 k for a random arrangement.

For F4 against temperature: the mean energy and the free energy of the arrangements (meV/atom above the lowest state, without vibrations), their entropy and heat capacity (k per atom), the lowest ordering's share, and the Warren–Cowley parameters of nearest shared sites (Sr-Cd, Sr-Eu, Cd-Eu), which are negative where unlike neighbours are commoner than by chance. Where the atoms' sizes differ much, that shell can miss the longer bonds, and since the parameters are normalised by the overall composition they can then pass their usual bounds. An ordering's symmetry copies count as arrangements here. A random arrangement's entropy is 0.174 k per atom.
100 K: E +47.3, F +46.9, S 0.046, C 0.064, lowest 44%, α 0.43 -0.06 0.73; 13% rests on samples worth 3 independent ones
200 K: E +47.6, F +46.4, S 0.072, C 0.017, lowest 10%, α 0.49 -0.23 0.56; 25% rests on samples worth 6 independent ones
300 K: E +47.7, F +45.7, S 0.077, C 0.008, lowest 4.8%, α 0.50 -0.30 0.53; 27% rests on samples worth 8 independent ones
450 K: E +47.8, F +44.7, S 0.079, C 0.009, lowest 2.8%, α 0.50 -0.35 0.52; 28% rests on samples worth 9 independent ones
600 K: E +48.0, F +43.7, S 0.083, C 0.022, lowest 2.0%, α 0.48 -0.36 0.50; 30% rests on samples worth 12 independent ones
750 K: E +48.4, F +42.5, S 0.091, C 0.043, lowest 1.6%, α 0.44 -0.36 0.47; 34% rests on samples worth 18 independent ones
900 K: E +49.1, F +41.3, S 0.100, C 0.059, lowest 1.2%, α 0.38 -0.33 0.42; 41% rests on samples worth 28 independent ones
1050 K: E +49.9, F +39.9, S 0.110, C 0.066, lowest 0.9%, α 0.31 -0.31 0.36; 49% rests on samples worth 40 independent ones
1200 K: E +50.7, F +38.5, S 0.119, C 0.066, lowest 0.7%, α 0.24 -0.28 0.30; 56% rests on samples worth 51 independent ones
1500 K: E +52.3, F +35.2, S 0.132, C 0.057, lowest 0.4%, α 0.13 -0.23 0.22; 67% rests on samples worth 71 independent ones
1800 K: E +53.7, F +31.7, S 0.142, C 0.048, lowest 0.3%, α 0.06 -0.21 0.15; 75% rests on samples worth 92 independent ones

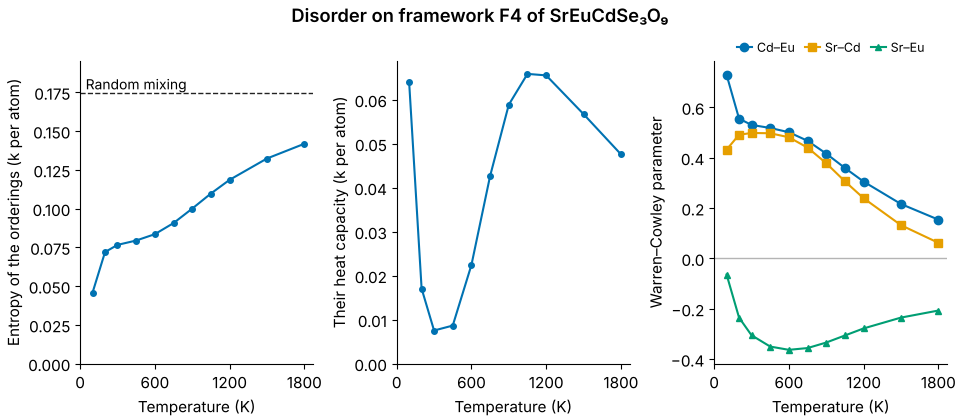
The orderings of framework F4 in equilibrium, without vibrations. Their entropy is 0.077 k per atom at 300 K and 0.100 at 900 K, against 0.174 for random mixing. A negative Warren–Cowley parameter means that unlike neighbours are commoner than by chance.

The lowest ordering of F4:
P1; a 8.741, b 8.772, c 12.836, α 95.7, β 100.1, γ 94.0
Sr 0.027 0.053 0.059
Sr 0.983 0.945 0.674
Sr 0.527 0.053 0.059
Sr 0.483 0.945 0.674
Eu 0.010 0.536 0.027
Eu 0.993 0.450 0.713
Eu 0.510 0.536 0.027
Eu 0.493 0.450 0.712
Cd 0.905 0.114 0.362
Cd 0.911 0.601 0.378
Cd 0.405 0.115 0.362
Cd 0.411 0.601 0.378
Se 0.296 0.337 0.178
Se 0.323 0.826 0.188
Se 0.199 0.665 0.563
Se 0.188 0.175 0.541
Se 0.238 0.239 0.875
Se 0.249 0.774 0.882
Se 0.796 0.337 0.178
Se 0.822 0.826 0.188
Se 0.699 0.665 0.563
Se 0.688 0.175 0.541
Se 0.739 0.239 0.875
Se 0.749 0.774 0.882
O 0.130 0.279 0.969
O 0.224 0.930 0.965
O 0.272 0.521 0.155
O 0.944 0.305 0.114
O 0.319 0.022 0.189
O 0.974 0.797 0.126
O 0.390 0.361 0.308
O 0.402 0.828 0.319
O 0.006 0.680 0.566
O 0.177 0.592 0.432
O 0.994 0.183 0.542
O 0.170 0.132 0.406
O 0.227 0.511 0.630
O 0.217 0.004 0.586
O 0.250 0.851 0.767
O 0.072 0.671 0.861
O 0.095 0.202 0.766
O 0.315 0.416 0.858
O 0.630 0.279 0.969
O 0.724 0.930 0.965
O 0.773 0.521 0.155
O 0.445 0.305 0.114
O 0.819 0.022 0.190
O 0.475 0.797 0.125
O 0.890 0.361 0.308
O 0.901 0.828 0.320
O 0.506 0.679 0.566
O 0.677 0.592 0.432
O 0.494 0.185 0.543
O 0.670 0.133 0.407
O 0.728 0.511 0.630
O 0.716 0.003 0.585
O 0.751 0.851 0.767
O 0.572 0.672 0.860
O 0.596 0.202 0.766
O 0.815 0.417 0.859
Sr has 7 O at 2.45–2.85 Å; Eu has 6 or 7 O at 2.49–2.90 Å; Cd has 5 or 6 O at 2.19–2.51 Å; Se has 3 O at 1.68–1.72 Å.
Volume 16.01 Å³/atom. Energy +47.0 meV/atom.

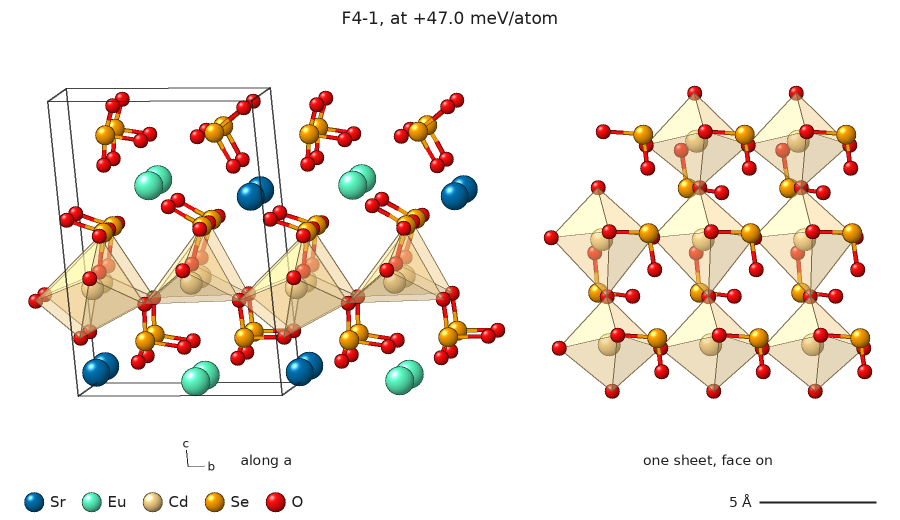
F4-1, at +47.0 meV/atom, seen along a (left) and as one sheet, face on (right), with its conventional cell outlined. Polyhedra are drawn round Cd, and the bonds of Sr and Eu are left out.

The special quasirandom structure of F4, relaxed:
P1; a 8.525, b 8.551, c 13.110, α 90.2, β 98.0, γ 93.1
Sr 0.002 0.458 0.728
Sr 0.488 0.056 0.058
Sr 0.468 0.980 0.698
Sr 0.431 0.123 0.352
Eu 0.989 0.949 0.698
Eu 0.914 0.049 0.363
Eu 0.925 0.512 0.392
Eu 0.478 0.507 0.022
Cd 0.066 0.038 0.058
Cd 0.984 0.534 0.014
Cd 0.501 0.477 0.735
Cd 0.429 0.611 0.403
Se 0.262 0.348 0.187
Se 0.313 0.803 0.201
Se 0.214 0.689 0.581
Se 0.211 0.238 0.533
Se 0.253 0.214 0.861
Se 0.239 0.757 0.891
Se 0.810 0.293 0.147
Se 0.812 0.792 0.170
Se 0.702 0.688 0.576
Se 0.722 0.193 0.538
Se 0.732 0.243 0.877
Se 0.699 0.804 0.882
O 0.250 0.223 0.990
O 0.214 0.920 0.957
O 0.227 0.507 0.113
O 0.940 0.252 0.063
O 0.279 0.999 0.183
O 0.959 0.800 0.091
O 0.302 0.412 0.312
O 0.438 0.830 0.315
O 0.018 0.684 0.595
O 0.197 0.624 0.457
O 0.027 0.307 0.525
O 0.188 0.108 0.432
O 0.266 0.529 0.650
O 0.215 0.113 0.633
O 0.243 0.830 0.773
O 0.054 0.665 0.875
O 0.058 0.192 0.811
O 0.295 0.408 0.841
O 0.603 0.276 0.961
O 0.571 0.940 0.903
O 0.793 0.485 0.116
O 0.452 0.311 0.171
O 0.774 0.985 0.175
O 0.443 0.775 0.118
O 0.931 0.302 0.260
O 0.913 0.769 0.289
O 0.513 0.736 0.574
O 0.683 0.600 0.457
O 0.533 0.125 0.541
O 0.710 0.235 0.410
O 0.712 0.528 0.653
O 0.817 0.023 0.539
O 0.735 0.859 0.763
O 0.569 0.646 0.864
O 0.607 0.243 0.763
O 0.828 0.421 0.872
Sr has 7 or 8 O at 2.44–2.99 Å; Eu has 6 or 7 O at 2.41–2.95 Å (uncounted ones from 3.02); Cd has 5 or 6 O at 2.18–2.52 Å; Se has 3 O at 1.68–1.73 Å.
Volume 15.75 Å³/atom. Energy +57.5 meV/atom.

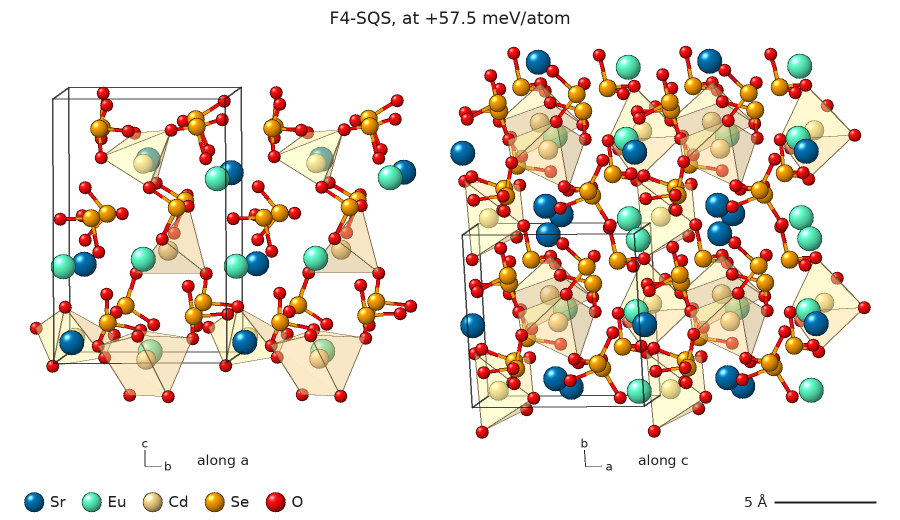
F4-SQS, at +57.5 meV/atom, seen along a (left) and along c (right), with its conventional cell outlined. Polyhedra are drawn round Cd, and the bonds of Sr and Eu are left out.

## Competing phases

236 phases of these elements were relaxed in the same potential. They are known or predicted structures, some with an element swapped. The lowest mixture of them with the composition SrEuCdSe3O9, by shares of the atoms, with formation energies in eV per atom:
0.3111 of Eu2Se3O9 (P-1), -1.9455
0.0556 of Eu2O3 (Ia-3), -3.4450
0.2778 of CdSeO3 (Pnma), -1.1815
0.3333 of SrSeO3 (P21/m), -2.1414
0.0222 of CdSe (P63mc), -0.7472
The mixture's formation energy is -1.8552 and that of the lowest state of SrEuCdSe3O9 is -1.7895 eV per atom, so the crystal lies 65.7 meV/atom above the mixture at 0 K, without zero-point energy. At 0 K in this potential, SrEuCdSe3O9 is unstable against decomposition into Eu2Se3O9, Eu2O3, CdSeO3, SrSeO3 and CdSe. A competing phase that the list lacks would raise that height.

Other phases, with the space group that each started in, its formation energy in eV per atom and its height in meV per atom above that mixture's plane:
SrSeO3 (Pnma) -2.141, 0
CdSe (F-43m) -0.747, +1
SrCdSe2O6 (P21/c) -1.658, +4
Eu2SeO5 (Aem2) -2.565, +5
CdO (Fm-3m) -1.279, +6
SrSeO3 (P21/c) -2.132, +9
CdSeO3 (P21/c) -1.169, +12
Eu2O3 (C2/m) -3.421, +24
Eu2O3 (P-3m1) -3.418, +27
CdSeO3 (P21/c) -1.151, +30
Eu6SeO12 (R-3) -2.928, +45
Eu2SeO6 (I41/acd) -2.400, +48
Eu2SeO6 (C2/c) -2.399, +49
CdO (Cmcm) -1.225, +60
Cd3Se3O10 (P21) -1.137, +63
Sr2Se3O8 (P-1) -1.834, +70
SrSeO4 (P21/c) -1.952, +78
SrSeO4 (I41/a) -1.944, +85
CdSe (Fm-3m) -0.656, +91
SrSe2O5 (P-1) -1.654, +101
SrSeO4 (Cmce) -1.925, +104
SrCd5O6 (C2/m) -1.571, +114
CdSe2O5 (C2/c) -1.028, +127
EuSeO3 (P21/m) -2.111, +132
EuSeO3 (Pnma) -2.110, +132
EuSeO3 (P21/c) -2.106, +136
EuSeO3 (P21/c) -2.106, +137
SrCd4O5 (C2/m) -1.624, +141
Cd3SeO6 (R-3) -1.098, +153
Cd3SeO6 (P21/c) -1.098, +154
CdSe2 (Pa-3) -0.475, +155
Eu2Se3O8 (P-1) -1.826, +156
CdSeO4 (Cmcm) -1.056, +174
CdSeO4 (Pnma) -1.053, +177
CdSeO4 (Pmn21) -1.051, +178
EuSe2O5 (P-1) -1.635, +184
SrCd3O4 (Cmmm) -1.700, +185
EuSeO4 (P21/c) -1.924, +190
Eu2SeO2 (P-3m1) -3.039, +191
SrEu2O4 (Pnma) -3.321, +192
EuSeO4 (I41/a) -1.920, +194
EuSe2O5 (P21/c) -1.617, +202
EuO2 (C2/m) -2.906, +210
Eu4Se3O4 (Amm2) -2.762, +210
EuSeO4 (Pnma) -1.902, +212
EuSeO4 (Cmce) -1.895, +219
Eu2Se3O12 (R-3c) -1.642, +220
Cd4O3 (R-3m) -1.034, +224
SrCd2O3 (Immm) -1.857, +228
EuSe2O6 (P21/c) -1.546, +234
EuCd3O4 (P4/mmm) -1.713, +235
EuCd3O4 (Cmmm) -1.713, +236
Eu2SeO2 (I4/mmm) -2.988, +242
Eu3O4 (Pnma) -3.335, +251
Eu7O12 (R-3) -3.037, +252
Sr3SeO6 (Cc) -2.402, +290
Sr3SeO6 (P21/c) -2.374, +317
SrCdO2 (Pnma) -2.166, +319
Eu9O16 (P-1) -2.928, +320
SrCdSeO (P63mc) -1.889, +327
SeO2 (P42/mbc) -0.757, +355
SeO2 (Pbam) -0.757, +355
Eu5O9 (I-4) -2.878, +355
SeO2 (Pmc21) -0.752, +360
SeO2 (Pmc21) -0.751, +362
SrCdO2 (P4/mmm) -2.103, +382
Se (P3221) 0.000, +395
Se (P3121) 0.000, +395
Eu3SeO3 (C2/m) -3.030, +402
Se (P21/c) 0.020, +415
Sr2CdO3 (Immm) -2.438, +447
Sr3CdO4 (Cmmm) -2.576, +508
Sr3CdO4 (Pm-3m) -2.564, +521
Sr4CdO5 (I4) -2.677, +528
Sr5CdO6 (C2/m) -2.736, +549
Sr2CdSe3 (Pnma) -1.779, +568
Se2O5 (P21/c) -0.585, +578
Sr2EuO4 (Pbam) -2.855, +586
Eu2Se2O (Pnma) -2.420, +595
Eu2Se2O (P21/c) -2.419, +596
SrSe3 (P-421m) -1.172, +599
Eu6O7 (C2/m) -3.137, +611
SrSe3 (Pc) -1.159, +612
SrSe3 (Aea2) -1.150, +621
SrSe2 (I4/mcm) -1.605, +625
SrO (Fm-3m) -3.050, +634
CdO2 (Pa-3) -0.702, +645
SrSe2 (C2/c) -1.568, +662
SrO (Cmcm) -3.009, +676
Sr2EuO3 (P-3m1) -3.055, +714
Eu4Se3O2 (C2/m) -2.587, +719
EuSe3 (P-421m) -1.160, +738
SrEuO2 (R-3m) -3.057, +754
SrSe (Fm-3m) -2.389, +758
SrO2 (C2/c) -2.176, +771
SrO2 (I4/mmm) -2.169, +778
SrO2 (C2/c) -2.169, +778
Sr2SeO (P4/nmm) -2.638, +778
SrO2 (Pnma) -2.159, +788
SrEu2O3 (P-3m1) -3.063, +791
EuSe2 (P21) -1.598, +801
EuSe2 (P4/nmm) -1.589, +810
SrEu3O4 (Pm-3m) -3.065, +810
SrEu4O5 (I4/m) -3.067, +821
SrEu5O6 (C2/m) -3.068, +828
EuSe2 (C2/c) -1.554, +845
Sr2EuSe3 (P-3m1) -2.381, +851
EuO (Fm-3m) -3.075, +864
EuO (Cmcm) -3.049, +890
SrEuSe2 (R-3m) -2.377, +897
SrEu2Se4 (Pnma) -1.984, +915
EuSe2 (I4/mmm) -1.479, +920
SrEu2Se4 (I-42d) -1.978, +920
EuO (P63/mmc) -3.011, +928
EuO (P63mc) -3.006, +932
Eu3Se4 (I-43d) -2.027, +945
Eu2Se3 (Pnma) -1.832, +968
SrEu4Se5 (C2/m) -2.377, +973
Eu2Se3 (I-42d) -1.824, +976
Eu3Se4 (Pnma) -1.986, +985
Eu2Se3 (Fddd) -1.778, +1021
EuSe (Fm-3m) -2.379, +1021
Eu3Se4 (C2/m) -1.887, +1084
Cd (P63/mmc) 0.000, +1099
Cd (P63/mmc) 0.007, +1106
Cd (R-3m) 0.015, +1114
Cd (Fm-3m) 0.017, +1116
SrCd13 (Fm-3c) -0.115, +1326
SrCd12 (I4/mmm) -0.123, +1345
SrCd11 (I41/amd) -0.152, +1347
SrCd11 (Pm-3m) -0.152, +1347
EuCd13 (Fm-3c) -0.114, +1364
EuCd11 (Pm-3m) -0.161, +1380
Sr2Cd17 (R-3m) -0.171, +1434
O2 (C2/m) 0.000, +1471
O2 (P41212) 0.003, +1474
Eu2Cd17 (P63/mmc) -0.179, +1478
SrCd7 (Immm) -0.156, +1543
Sr4Se3 (R-3m) -1.994, +1546
SrCd5 (P6/mmm) -0.220, +1679
SrCd5 (Pnma) -0.194, +1705
Sr7Cd31 (P-6m2) -0.238, +1745
EuCd5 (P6/mmm) -0.227, +1756
Eu7Cd31 (P-6m2) -0.259, +1818
SrCd4 (I4/mmm) -0.230, +1829
Sr3Cd11 (Immm) -0.272, +1856
Sr2Cd7 (R-3m) -0.253, +1913
EuCd4 (I4/mmm) -0.235, +1926
Eu3Cd11 (Immm) -0.287, +1950
SrCd3 (Pnma) -0.284, +2015
SrCd3 (Cmcm) -0.250, +2049
SrCd3 (Pmmn) -0.249, +2050
SrCd3 (P63/mmc) -0.229, +2070
EuCd3 (Pnma) -0.304, +2122
Sr3Cd8 (Immm) -0.273, +2135
EuCd3 (Fm-3m) -0.261, +2164
EuCd3 (Cmcm) -0.249, +2177
EuCd3 (P63/mmc) -0.247, +2179
SrCd2 (Imma) -0.332, +2367
SrCd2 (P6/mmm) -0.314, +2385
SrCd2 (C2/m) -0.314, +2385
SrCd2 (P63/mmc) -0.310, +2388
SrEuCd4 (Imm2) -0.340, +2444
EuCd2 (Imma) -0.353, +2515
EuCd2 (P63/mmc) -0.352, +2516
EuCd2 (P6/mmm) -0.340, +2528
Sr2Cd3 (Cmcm) -0.291, +2728
Sr3CdO (Pm-3m) -1.287, +2766
Eu3CdO (Pm-3m) -1.345, +3013
SrCd (Pm-3m) -0.298, +3201
SrCd (Pnma) -0.277, +3222
Sr5EuCd6 (Immm) -0.307, +3234
Sr4EuCd5 (P4/mmm) -0.305, +3244
Sr3EuCd4 (P4/mmm) -0.307, +3255
SrEuCd2 (Fm-3m) -0.311, +3314
EuCd (Pm-3m) -0.337, +3416
Sr6Cd5 (Immm) -0.236, +3481
Sr5Cd4 (I4/mmm) -0.265, +3501
Sr5Cd4 (C2/m) -0.228, +3537
Sr4Cd3 (I4/mmm) -0.256, +3586
Sr4Cd3 (R-3m) -0.202, +3640
Sr3Cd2 (P4/mbm) -0.236, +3743
Sr5Cd3 (P4/mmm) -0.225, +3874
Sr5Cd3 (I4/mcm) -0.220, +3879
Eu3Cd2 (P42/mnm) -0.275, +4009
Eu3Cd2 (I4/mmm) -0.272, +4011
Sr2Cd (I4/mmm) -0.200, +4098
Sr2Cd (Cmcm) -0.148, +4150
Eu5Cd3 (P4/mmm) -0.257, +4159
Eu5Cd3 (I4/mcm) -0.254, +4162
Sr5Cd2 (C2/c) -0.150, +4377
Eu2Cd (I4/mmm) -0.231, +4406
Sr3Cd (Pnma) -0.134, +4564
Eu9Cd4 (I4/m) -0.206, +4567
Eu5Cd2 (I4/mmm) -0.195, +4694
Sr4Cd (I4/mmm) -0.112, +4827
Eu3Cd (P4/mmm) -0.169, +4910
Eu3Cd (P63/mmc) -0.104, +4975
Eu3Cd (I4/mmm) -0.074, +5005
Sr5Cd (P4/mmm) -0.093, +5006
Sr5Cd (C2/m) -0.063, +5036
Sr5Cd (P-6m2) -0.031, +5068
Sr15Cd (P-6m2) 0.018, +5617
Sr (Fm-3m) 0.000, +5899
Sr (P63/mmc) 0.002, +5901
Sr (P63/mmc) 0.004, +5903
Sr (Im-3m) 0.014, +5913
Sr9Eu (P4/mmm) 0.004, +5954
Sr8Eu (I4/mmm) 0.009, +5964
Sr6Eu (C2/m) 0.010, +5981
Sr5Eu (Cmmm) 0.012, +5995
Sr4Eu (P4/nmm) 0.004, +6004
Sr4Eu (R-3m) 0.007, +6007
Sr3Eu (I4/mmm) 0.018, +6044
Sr3Eu (Pm-3m) 0.018, +6044
Sr3Eu (Fm-3m) 0.020, +6045
SrEu (P-6m2) 0.017, +6170
SrEu (Cmmm) 0.023, +6176
SrEu (Pm-3m) 0.030, +6183
SrEu2 (I4/mmm) 0.017, +6254
SrEu3 (P63/mmc) 0.017, +6296
SrEu3 (I4/mmm) 0.024, +6303
SrEu3 (Pm-3m) 0.024, +6303
Eu (P63/mmc) 0.000, +6406
Eu (Cmcm) 0.000, +6406
Eu (Fm-3m) 0.003, +6409

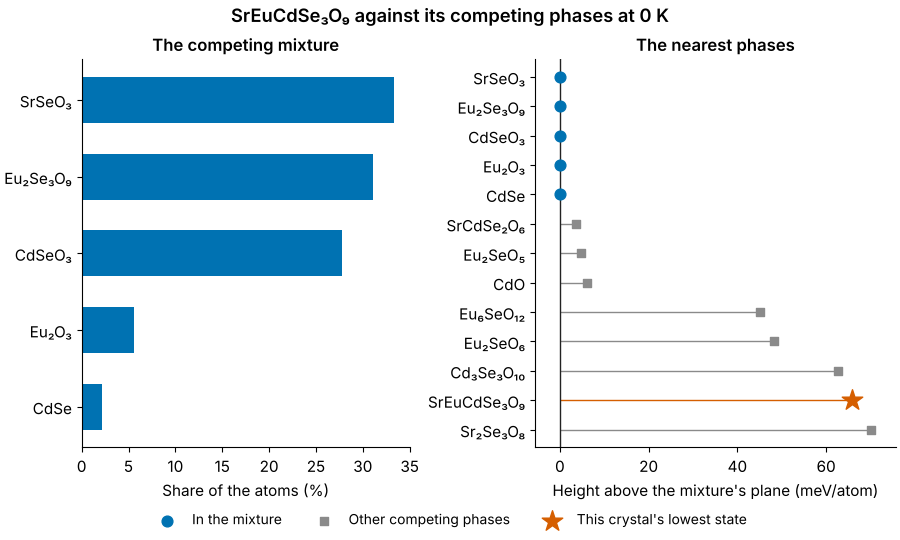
At 0 K the lowest state of SrEuCdSe3O9 lies 65.7 meV/atom above the lowest mixture of the competing phases that were tried, which by shares of the atoms is 33% SrSeO3, 31% Eu2Se3O9, 28% CdSeO3, 5.6% Eu2O3 and 2.2% CdSe. On the right, the lowest form of each nearby phase is set against a plane through the mixture's energies.

## The polymorphs against temperature

A polymorph is one ordered structure, or one framework with all its orderings, and states of nearly the same structure count as one. Its free energy is its static energy, with the free energy of its own orderings if it has any, plus harmonic vibrations, which for a framework are interpolated between those of up to three orderings. The symmetry copies of a framework's lowest ordering don't count as entropy in it, though some may remain where its symmetry wasn't found. Polymorphs don't mix: at each temperature the crystal takes the one of lowest free energy. The harmonic estimate flatters floppy frameworks, above all when hot, and knows nothing of melting. Orderings are worked out for only a few frameworks at most, so any other polymorph has no entropy of mixing, and its free energy is an upper bound.

Would SrEuCdSe3O9 split into other compounds? At each temperature in K, its lowest polymorph, that polymorph's free energy in meV per atom above the products', so that it splits where this is positive, and the reaction:
0 (static): S1, +65.7; 6 SrEuCdSe3O9 → 2 Eu2Se3O9 + Eu2O3 + 5 CdSeO3 + 6 SrSeO3 + CdSe
100: F1, +64.8; 6 SrEuCdSe3O9 → 6 SrSeO3 + 2 Eu2Se3O9 + Eu2O3 + 5 CdSeO3 + CdSe
200: F1, +63.5; 6 SrEuCdSe3O9 → 6 SrSeO3 + 2 Eu2Se3O9 + Eu2O3 + 5 CdSeO3 + CdSe
300: F1, +62.1; 6 SrEuCdSe3O9 → 6 SrSeO3 + 3 Eu2Se3O9 + 3 CdO + 2 CdSeO3 + CdSe
450: F1, +60.0; 6 SrEuCdSe3O9 → SrSeO3 + 2 Eu2Se3O9 + Eu2O3 + CdSe + 5 SrCdSe2O6
600: F2, +57.9; 6 SrEuCdSe3O9 → SrSeO3 + 2 Eu2Se3O9 + Eu2O3 + CdSe + 5 SrCdSe2O6
750: F2, +55.4; 6 SrEuCdSe3O9 → SrSeO3 + 2 Eu2Se3O9 + Eu2O3 + CdSe + 5 SrCdSe2O6
900: F2, +52.4; 6 SrEuCdSe3O9 → SrSeO3 + 2 Eu2Se3O9 + Eu2O3 + CdSe + 5 SrCdSe2O6

In this potential, at 100 and 200 K SrEuCdSe3O9 is unstable, and would split into CdSe, CdSeO3, Eu2O3, Eu2Se3O9 and SrSeO3; at 300 K it is unstable, and would split into CdO, CdSe, CdSeO3, Eu2Se3O9 and SrSeO3; at 450, 600, 750 and 900 K it is unstable, and would split into CdSe, Eu2O3, Eu2Se3O9, SrCdSe2O6 and SrSeO3. The products are the lowest mixture of the competing phases at each temperature, as ordered harmonic solids or ideal gases at 1 bar. There are no liquids, so a temperature at which a gas appears is rough. They form no solid solutions, which flatters a hot crystal. Nothing here says how fast it would split. Among the products at 0 K, Eu2Se3O9 came from a known structure with an element swapped. Eu2O3 had over 1% of imaginary modes in a small supercell, which were counted as real, so the products' free energy is rough.

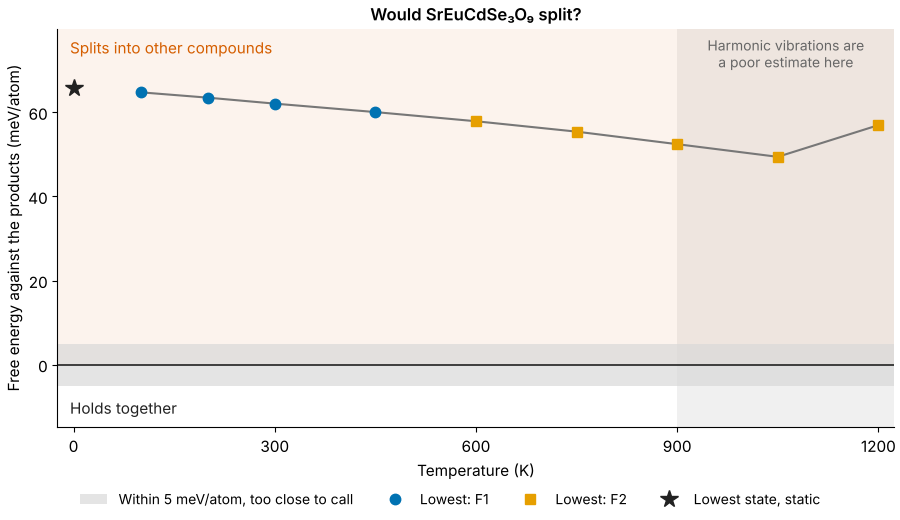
The free energy of the lowest polymorph against the lowest products at each temperature, in the learned potential with harmonic vibrations on both sides. It lies at +62.1 meV/atom at 300 K and +52.4 at 900 K. The products are CdO, CdSe, CdSeO3, Eu2Se3O9 and SrSeO3 at 300 K, and CdSe, Eu2O3, Eu2Se3O9, SrCdSe2O6 and SrSeO3 at 900 K. By 1200 K they are CdO, CdSe, Eu2O3, SrSeO3 and SeO2 gas. They form no solid solutions, and nothing is allowed to melt.
